# The melt: density, structure, diffusion, conductivity and viscosity: NaTi3Al3Br4Cl18, polymorph F1

The nominal charges in NaTi3Al3Br4Cl18 are Na +1, Ti +4, Al +3, Br -1 and Cl -1.

Classical molecular dynamics of the melt in a learned interatomic potential, with diffusion from mean squared displacements and viscosity from the Green–Kubo relation. A melt has no memory of a polymorph, so this holds for the composition. The box holds 232 atoms for 246 ps, so the melt cannot part into two liquids or lose a gas as a real one might, and diffusion in so small a box is somewhat too slow. The nuclei are classical, and the potential has no explicit electrons.

A box of 232 atoms was melted at 876 K and drawn out into a cube. Copies were run at 1.05, 1.2 and 1.35 times 537 K, a working value that was set from the runs on polymorph F1 and is not a melting point. Each settled for 36 ps and was measured for 60 ps at zero pressure, and then ran for 150 ps at its mean volume with a weak thermostat. The time step was 3 fs.

A run is left out if it swelled to over 2.5 times the volume of the crystal at rest, as when something boils off, or if its volume drifted steadily by over 6% from the first three tenths of the measured stretch to the last three. So is any run hotter than one that swelled. A first set of runs, a third as long, had not settled. So here a run may drift by up to 12%, and must agree with the first within their combined error.

| T (K) | Volume over the crystal's | In a shorter run | Drift (%) | Kept |
| --- | --- | --- | --- | --- |
| 560 | 1.45 ± 0.03 | 1.48 ± 0.05 | -3.1 | yes |
| 640 | 1.73 ± 0.07 | 1.53 ± 0.09 | 8.8 | no |
| 730 | 1.82 ± 0.10 | 1.66 ± 0.01 | 11.3 | no |

At 560 K the volume still changed by over 3%, so the values there are rough.

## Density and heat capacity

The enthalpy is measured from the crystal at rest, whose volume is 29.92 Å³ per atom. Errors are from five blocks, and are doubled, since a melt's blocks are correlated. The density is 1.66054 × 41.560/V, where 41.560 is the mean atomic mass.

| T set (K) | T found (K) | Enthalpy (meV/atom) | V (Å³/atom) | Density (g/cm³) |
| --- | --- | --- | --- | --- |
| 560 | 564 | 178.8 ± 4.4 | 43.25 ± 0.80 | 1.596 ± 0.030 |

A melt that is still settling, or boiling, shows a drift. These are successive tenths of each measured stretch, as the enthalpy and V.

| Tenth | 560 K |
| --- | --- |
| 1 | 180.5, 43.31 |
| 2 | 183.2, 43.49 |
| 3 | 181.7, 45.07 |
| 4 | 179.5, 44.02 |
| 5 | 185.7, 43.35 |
| 6 | 178.9, 43.69 |
| 7 | 168.0, 41.92 |
| 8 | 172.2, 42.52 |
| 9 | 178.3, 42.79 |
| 10 | 179.9, 42.42 |

## Structure

g(r) is the density of one element's atoms at a distance r from another's, over their mean density. It was gathered in steps of 0.05 Å, and is printed in steps of 0.1 Å from the first that isn't empty.

At 560 K:

| r (Å) | Na–Na | Na–Al | Na–Ti | Na–Cl | Na–Br | Al–Al | Al–Ti | Al–Cl | Al–Br | Ti–Ti | Ti–Cl | Ti–Br | Cl–Cl | Cl–Br | Br–Br |
| --- | --- | --- | --- | --- | --- | --- | --- | --- | --- | --- | --- | --- | --- | --- | --- |
| 1.95 | 0 | 0 | 0 | 0 | 0 | 0 | 0 | 1.16 | 0 | 0 | 0 | 0 | 0 | 0 | 0 |
| 2.05 | 0 | 0 | 0 | 0 | 0 | 0 | 0 | 14.78 | 0 | 0 | 2.81 | 0.01 | 0 | 0 | 0 |
| 2.15 | 0 | 0 | 0 | 0 | 0 | 0 | 0 | 17.13 | 0.39 | 0 | 18.57 | 1.42 | 0 | 0 | 0 |
| 2.25 | 0 | 0 | 0 | 0 | 0 | 0 | 0 | 8.50 | 1.10 | 0 | 9.51 | 21.52 | 0 | 0 | 0 |
| 2.35 | 0 | 0 | 0 | 0.12 | 0 | 0 | 0 | 3.85 | 0.49 | 0 | 0.73 | 30.28 | 0 | 0 | 0 |
| 2.45 | 0 | 0 | 0 | 0.85 | 0 | 0 | 0 | 1.19 | 0.04 | 0 | 0.04 | 6.18 | 0 | 0 | 0 |
| 2.55 | 0 | 0 | 0 | 2.54 | 0.04 | 0 | 0 | 0.27 | 0.01 | 0 | 0.02 | 0.39 | 0 | 0 | 0 |
| 2.65 | 0 | 0 | 0 | 4.36 | 0.13 | 0 | 0 | 0.06 | 0 | 0 | 0.01 | 0.03 | 0 | 0 | 0 |
| 2.75 | 0 | 0 | 0 | 5.00 | 0.42 | 0.01 | 0 | 0.02 | 0 | 0 | 0.01 | 0.01 | 0 | 0 | 0 |
| 2.85 | 0 | 0.01 | 0 | 4.66 | 0.37 | 0.07 | 0 | 0.01 | 0 | 0 | 0 | 0 | 0.01 | 0 | 0 |
| 2.95 | 0 | 0.06 | 0 | 3.80 | 0.66 | 0.55 | 0 | 0.01 | 0 | 0 | 0 | 0 | 0.05 | 0.01 | 0.01 |
| 3.05 | 0 | 0.28 | 0 | 2.89 | 0.54 | 1.55 | 0 | 0.01 | 0.01 | 0 | 0 | 0 | 0.19 | 0.04 | 0 |
| 3.15 | 0 | 0.80 | 0 | 2.17 | 0.57 | 2.45 | 0 | 0.02 | 0 | 0 | 0.01 | 0 | 0.59 | 0.18 | 0.14 |
| 3.25 | 0 | 1.74 | 0.01 | 1.73 | 0.59 | 1.72 | 0.01 | 0.04 | 0.01 | 0 | 0.01 | 0 | 1.34 | 0.43 | 0.19 |
| 3.35 | 0 | 3.11 | 0.01 | 1.29 | 0.60 | 0.79 | 0.03 | 0.07 | 0.02 | 0 | 0.02 | 0 | 2.48 | 0.97 | 0.62 |
| 3.45 | 0 | 4.64 | 0.06 | 1.14 | 0.39 | 0.64 | 0.03 | 0.12 | 0.04 | 0 | 0.04 | 0 | 3.46 | 1.78 | 1.26 |
| 3.55 | 0 | 5.28 | 0.12 | 0.96 | 0.40 | 1.43 | 0.03 | 0.19 | 0.05 | 0 | 0.06 | 0.05 | 3.71 | 2.73 | 2.25 |
| 3.65 | 0.05 | 5.18 | 0.23 | 0.77 | 0.33 | 2.57 | 0.04 | 0.26 | 0.07 | 0 | 0.10 | 0.04 | 3.11 | 3.09 | 3.12 |
| 3.75 | 0.14 | 4.70 | 0.19 | 0.75 | 0.36 | 3.67 | 0.04 | 0.37 | 0.11 | 0 | 0.14 | 0.08 | 2.16 | 2.90 | 3.87 |
| 3.85 | 0.04 | 4.46 | 0.31 | 0.74 | 0.38 | 4.19 | 0.03 | 0.50 | 0.14 | 0 | 0.21 | 0.17 | 1.47 | 2.12 | 3.63 |
| 3.95 | 0.21 | 4.41 | 0.44 | 0.70 | 0.44 | 3.02 | 0.01 | 0.63 | 0.20 | 0 | 0.28 | 0.24 | 1.13 | 1.47 | 2.75 |
| 4.05 | 0.44 | 4.26 | 0.53 | 0.72 | 0.40 | 2.24 | 0.02 | 0.76 | 0.25 | 0 | 0.39 | 0.37 | 0.96 | 1.15 | 1.95 |
| 4.15 | 0.46 | 4.38 | 0.48 | 0.74 | 0.38 | 1.14 | 0.03 | 0.84 | 0.44 | 0 | 0.48 | 0.46 | 0.92 | 0.97 | 1.48 |
| 4.25 | 0.76 | 4.28 | 0.59 | 0.79 | 0.36 | 0.56 | 0.02 | 0.97 | 0.47 | 0 | 0.57 | 0.58 | 0.85 | 0.90 | 1.19 |
| 4.35 | 0.55 | 4.00 | 0.78 | 0.84 | 0.42 | 0.25 | 0.02 | 1.07 | 0.57 | 0.01 | 0.66 | 0.66 | 0.83 | 0.84 | 1.09 |
| 4.45 | 0.93 | 3.86 | 0.72 | 0.88 | 0.46 | 0.15 | 0.04 | 1.12 | 0.62 | 0.02 | 0.77 | 0.88 | 0.79 | 0.81 | 0.96 |
| 4.55 | 1.02 | 3.30 | 0.80 | 0.95 | 0.48 | 0.10 | 0.06 | 1.15 | 0.74 | 0.05 | 0.83 | 0.98 | 0.78 | 0.78 | 0.95 |
| 4.65 | 1.25 | 2.79 | 0.80 | 0.94 | 0.47 | 0.12 | 0.09 | 1.20 | 0.71 | 0.08 | 0.92 | 1.09 | 0.74 | 0.74 | 0.86 |
| 4.75 | 1.49 | 2.32 | 0.71 | 1.07 | 0.46 | 0.12 | 0.16 | 1.19 | 0.83 | 0.16 | 0.92 | 1.15 | 0.72 | 0.71 | 0.82 |
| 4.85 | 1.09 | 1.86 | 0.69 | 1.08 | 0.56 | 0.20 | 0.23 | 1.13 | 0.86 | 0.22 | 0.99 | 1.16 | 0.70 | 0.71 | 0.87 |
| 4.95 | 1.53 | 1.40 | 0.73 | 1.16 | 0.63 | 0.32 | 0.30 | 1.14 | 0.94 | 0.35 | 1.02 | 1.22 | 0.70 | 0.71 | 0.77 |
| 5.05 | 1.22 | 1.28 | 0.73 | 1.24 | 0.64 | 0.32 | 0.49 | 1.16 | 0.92 | 0.52 | 1.08 | 1.21 | 0.68 | 0.69 | 0.83 |
| 5.15 | 1.04 | 1.01 | 0.69 | 1.27 | 0.70 | 0.50 | 0.57 | 1.18 | 1.03 | 0.73 | 1.14 | 1.27 | 0.70 | 0.70 | 0.76 |
| 5.25 | 1.48 | 1.05 | 0.58 | 1.27 | 0.65 | 0.56 | 0.67 | 1.30 | 1.07 | 0.93 | 1.14 | 1.36 | 0.71 | 0.69 | 0.76 |
| 5.35 | 1.47 | 0.88 | 0.53 | 1.35 | 0.77 | 0.69 | 0.74 | 1.38 | 1.08 | 1.11 | 1.17 | 1.32 | 0.73 | 0.71 | 0.74 |
| 5.45 | 1.60 | 0.88 | 0.58 | 1.40 | 0.81 | 0.79 | 0.93 | 1.40 | 1.11 | 1.23 | 1.20 | 1.38 | 0.76 | 0.72 | 0.75 |
| 5.55 | 1.30 | 0.89 | 0.56 | 1.36 | 0.70 | 0.71 | 0.97 | 1.36 | 1.11 | 1.47 | 1.14 | 1.37 | 0.78 | 0.75 | 0.73 |
| 5.65 | 1.43 | 0.85 | 0.56 | 1.37 | 0.86 | 0.87 | 1.08 | 1.25 | 1.17 | 1.62 | 1.18 | 1.38 | 0.81 | 0.73 | 0.74 |
| 5.75 | 1.35 | 0.81 | 0.49 | 1.35 | 0.86 | 0.95 | 1.18 | 1.15 | 1.07 | 1.68 | 1.12 | 1.31 | 0.87 | 0.77 | 0.80 |
| 5.85 | 1.52 | 0.89 | 0.56 | 1.35 | 0.88 | 1.10 | 1.31 | 1.05 | 1.01 | 1.67 | 1.08 | 1.26 | 0.91 | 0.82 | 0.82 |
| 5.95 | 1.34 | 0.95 | 0.57 | 1.30 | 0.88 | 1.21 | 1.34 | 0.99 | 0.99 | 1.76 | 1.06 | 1.22 | 0.97 | 0.84 | 0.85 |

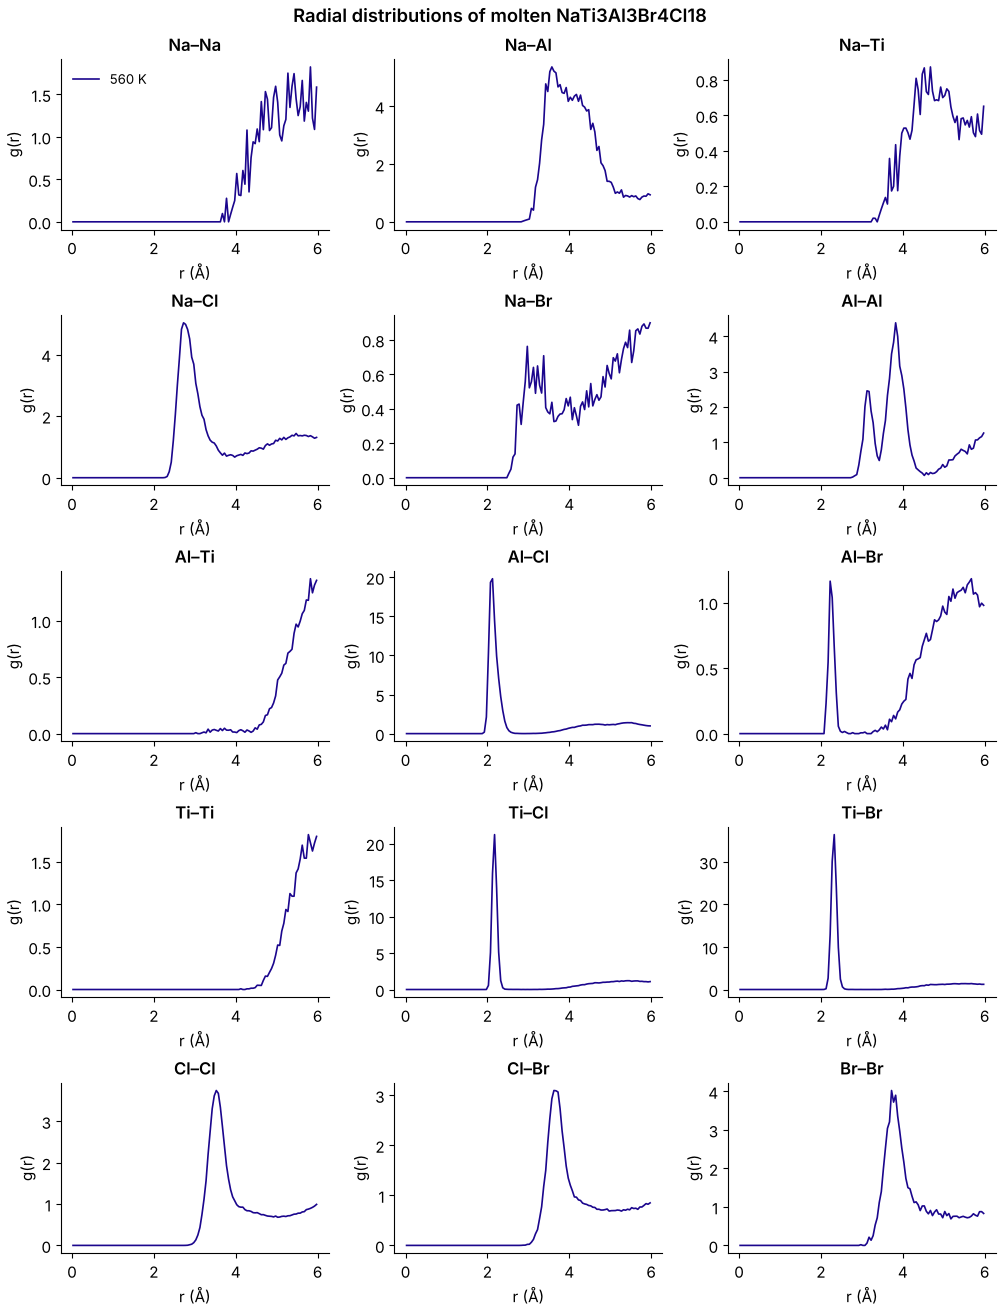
The radial distribution of each pair of elements in molten NaTi3Al3Br4Cl18, at 560 K.

The number of neighbours is the integral of 4πr²ρ g(r) out to the minimum after the first peak, on the finer steps. A peak under 0.8 doesn't count, and a pair is left out unless g(r), smoothed, then falls to under 1 and under 0.6 of the peak within the range gathered.

| T (K) | Pair | Peak (Å) | Height | Minimum (Å) | Of the second round the first | Of the first round the second |
| --- | --- | --- | --- | --- | --- | --- |
| 560 | Na–Al | 3.58 | 5.4 | 5.75 | 3.90 | 1.30 |
| 560 | Na–Cl | 2.73 | 5.0 | 4.00 | 5.61 | 0.31 |
| 560 | Al–Al | 3.12 | 2.5 | 3.45 | 0.22 | 0.22 |
| 560 | Al–Cl | 2.12 | 19.8 | 2.95 | 3.96 | 0.66 |
| 560 | Al–Br | 2.23 | 1.2 | 2.90 | 0.04 | 0.03 |
| 560 | Ti–Cl | 2.18 | 21.2 | 2.95 | 2.71 | 0.45 |
| 560 | Ti–Br | 2.33 | 36.4 | 3.15 | 1.29 | 0.97 |
| 560 | Cl–Cl | 3.53 | 3.7 | 5.05 | 7.54 | 7.54 |
| 560 | Cl–Br | 3.62 | 3.1 | 5.10 | 1.58 | 7.09 |
| 560 | Br–Br | 3.73 | 4.0 | 5.60 | 2.36 | 2.36 |

## Diffusion

The mean squared displacement of Na, in Å²:

| Time (ps) | 560 K |
| --- | --- |
| 0.1 | 0.40 |
| 0.2 | 0.90 |
| 0.4 | 1.77 |
| 0.7 | 2.90 |
| 1.2 | 4.44 |
| 2.3 | 7.29 |
| 4.3 | 11.23 |
| 8.0 | 18.10 |
| 15.0 | 29.32 |
| 22.5 | 39.14 |
| 30.0 | 48.53 |
| 37.5 | 60.46 |
| 45.0 | 68.74 |
| 52.5 | 73.65 |
| 60.0 | 77.06 |

The mean squared displacement of Al, in Å²:

| Time (ps) | 560 K |
| --- | --- |
| 0.1 | 0.12 |
| 0.2 | 0.27 |
| 0.4 | 0.71 |
| 0.7 | 1.41 |
| 1.2 | 2.51 |
| 2.3 | 4.68 |
| 4.3 | 8.09 |
| 8.0 | 14.02 |
| 15.0 | 23.11 |
| 22.5 | 32.46 |
| 30.0 | 42.96 |
| 37.5 | 53.80 |
| 45.0 | 62.88 |
| 52.5 | 72.18 |
| 60.0 | 81.35 |

The mean squared displacement of Ti, in Å²:

| Time (ps) | 560 K |
| --- | --- |
| 0.1 | 0.10 |
| 0.2 | 0.24 |
| 0.4 | 0.72 |
| 0.7 | 1.57 |
| 1.2 | 3.00 |
| 2.3 | 5.99 |
| 4.3 | 10.96 |
| 8.0 | 20.57 |
| 15.0 | 37.46 |
| 22.5 | 54.49 |
| 30.0 | 71.11 |
| 37.5 | 86.90 |
| 45.0 | 102.40 |
| 52.5 | 115.30 |
| 60.0 | 131.40 |

The mean squared displacement of Cl, in Å²:

| Time (ps) | 560 K |
| --- | --- |
| 0.1 | 0.23 |
| 0.2 | 0.57 |
| 0.4 | 1.49 |
| 0.7 | 2.94 |
| 1.2 | 5.14 |
| 2.3 | 9.23 |
| 4.3 | 15.12 |
| 8.0 | 24.42 |
| 15.0 | 38.23 |
| 22.5 | 51.89 |
| 30.0 | 65.14 |
| 37.5 | 77.98 |
| 45.0 | 89.70 |
| 52.5 | 100.12 |
| 60.0 | 111.98 |

The mean squared displacement of Br, in Å²:

| Time (ps) | 560 K |
| --- | --- |
| 0.1 | 0.13 |
| 0.2 | 0.42 |
| 0.4 | 1.24 |
| 0.7 | 2.81 |
| 1.2 | 5.41 |
| 2.3 | 10.39 |
| 4.3 | 17.57 |
| 8.0 | 28.87 |
| 15.0 | 45.99 |
| 22.5 | 60.45 |
| 30.0 | 77.77 |
| 37.5 | 93.70 |
| 45.0 | 108.24 |
| 52.5 | 122.50 |
| 60.0 | 137.01 |

D is a sixth of the slope between a tenth and four tenths of the run, with an error from resampling the atoms. The table has it in 10⁻⁵ cm²/s, which is a tenth of an Å²/ps.

| Element | 560 K |
| --- | --- |
| Na | 1.85 ± 0.56 |
| Al | 2.18 ± 0.51 |
| Ti | 3.45 ± 0.39 |
| Cl | 2.72 ± 0.19 |
| Br | 3.40 ± 0.34 |

## Ionic conductivity

If the ions moved independently with their nominal charges, σ would be Σ N q² D / (V kT), which is 16.02 S/cm when q is in e, D in Å²/ps, V in Å³ and kT in eV. At 560 K that is 16.02 × (8 × 1² × 0.1846 + 24 × 3² × 0.2177 + 24 × 4² × 0.3452 + 144 × 1² × 0.2718 + 32 × 1² × 0.3396)/(10035 × 0.0483) = 7.65 S/cm. Ions that are bound in a complex move together and carry less. So the second value uses the growth of the squared total dipole, Σ q r, between 1 and 3 ps, in the place of 6 t Σ N q² D. Its error is from five blocks.

| T (K) | Independent (S/cm) | Dipole's growth over 6 t V (e²/Å ps) | Together (S/cm) |
| --- | --- | --- | --- |
| 560 | 7.65 ± 0.62 | 1.31e-4 ± 2.93e-5 | 0.04 ± 0.01 |

## Viscosity

The viscosity is V/kT times the integral of a shear stress's correlation with itself. Five independent shear stresses were followed, each in two halves of the run, and the error is the standard error of those ten. The table has the integral in mPa s against its upper limit.

| Limit (ps) | 560 K |
| --- | --- |
| 0.2 | 0.18 ± 0.01 |
| 0.4 | 0.30 ± 0.01 |
| 0.6 | 0.30 ± 0.01 |
| 0.8 | 0.30 ± 0.01 |
| 1.0 | 0.31 ± 0.01 |
| 1.2 | 0.31 ± 0.02 |
| 1.4 | 0.32 ± 0.02 |
| 1.6 | 0.32 ± 0.03 |
| 1.8 | 0.31 ± 0.04 |
| 2.0 | 0.31 ± 0.04 |
| 2.2 | 0.32 ± 0.05 |
| 2.4 | 0.32 ± 0.05 |
| 2.6 | 0.32 ± 0.05 |
| 2.8 | 0.32 ± 0.04 |
| 3.0 | 0.32 ± 0.05 |
| 3.2 | 0.34 ± 0.05 |
| 3.4 | 0.35 ± 0.05 |
| 3.6 | 0.34 ± 0.04 |
| 3.8 | 0.36 ± 0.04 |
| 4.0 | 0.36 ± 0.05 |

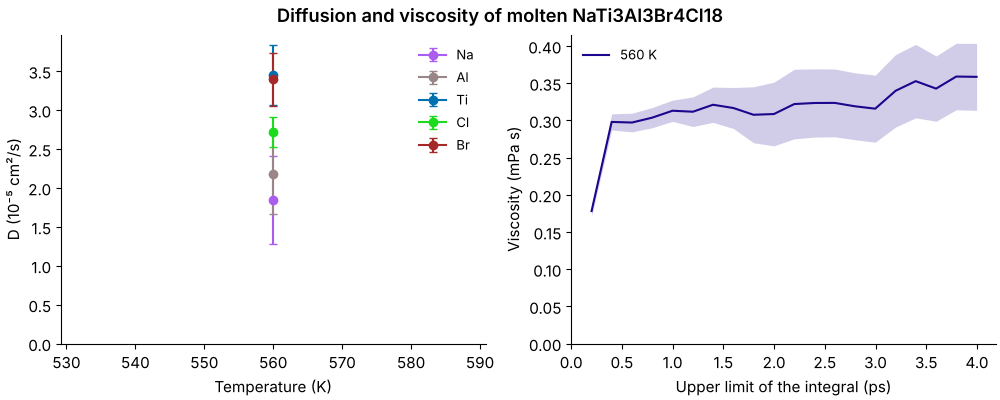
Each element's diffusion coefficient in molten NaTi3Al3Br4Cl18 at the one temperature that was kept (left), and the Green–Kubo integral of its shear stress with its standard error (right). Its noise grows with the limit, so a viscosity is read from the first stretch that rises by under 15%, if there is one, and leaves out any later drift.

Noise grows with the limit, so the value taken is the mean over the first stretch, from 0.6, 1, 1.4 or 2 ps to twice that, in which the integral rises by under 15%. Half that stretch's change is added to its error in quadrature. Failing such a stretch the last is used, and gives only a lower limit if the rise is larger than the error. At 560 K it is 0.31 ± 0.02 mPa s, from 0.6 to 1.2 ps.
